# Piezoelectricity, polarisation and second harmonics: Na2Li3In2Cu3Ag2Sn4S2O12, polymorph F1

The nominal charges in Na2Li3In2Cu3Ag2Sn4S2O12 are Na +1, Li +1, In +1, Cu +1, Ag +1, Sn +4, S -2 and O -2.

The state of this polymorph that was run is F1-1.

## Strained cells

The point group 1 has no inversion centre, so a strain can polarise the crystal. The relaxed cell was strained in each of the six ways, in both senses, with the atoms held at their fractional places. Each cell gave its polarisation as a Berry phase, its stress and its forces, in r²SCAN+rVV10 in our DFT code, on a mesh of 7×5×5 k-points. Shears are engineering strains, and a positive stress is a tension. The phases are along the cell's three vectors, in cycles, and only their changes mean anything. For each cell our DFT code printed the axis, the mesh, and the electronic, ionic and total phases, and returned the stress in GPa, as xx, yy, zz, yz, xz and xy, and the forces in eV/Å:

```
strain xx +1%
b1 7×5×5 0.59823027 142.35793571 142.95616598
b2 7×5×5 -0.79010247 136.49596023 135.70585776
b3 7×5×5 0.20727185 152.09234908 152.29962094
stress 2.1968 0.7088 0.7905 -0.0641 -0.0136 0.0335
Li1 -0.01909 0.00277 0.00213
Li2 0.00192 -0.00609 0.00812
Li3 -0.02690 0.01744 0.01277
O1 0.10687 0.07300 0.04347
O2 -0.03796 0.04171 0.02029
O3 0.04025 0.05148 -0.01011
O4 -0.00670 -0.05633 -0.02150
O5 0.06042 -0.03655 -0.01983
O6 -0.09273 -0.11253 -0.01932
O7 0.06937 0.06856 0.07047
O8 -0.04452 0.04035 0.00887
O9 0.09661 0.10322 0.01614
O10 -0.03428 -0.05143 -0.02639
O11 -0.11453 -0.00104 0.00345
O12 -0.03277 -0.04586 -0.04788
Na1 0.01180 0.00696 -0.00687
Na2 0.00189 0.00148 -0.00286
S1 -0.01250 -0.02280 0.05066
S2 -0.03660 0.05503 -0.06776
Cu1 -0.02692 0.02655 0.01122
Cu2 0.03546 -0.02626 -0.00869
Cu3 -0.00843 -0.03520 0.01423
Ag1 0.02707 0.05422 0.00353
Ag2 -0.02625 0.00059 0.03186
In1 0.03950 -0.05021 -0.03567
In2 0.12609 -0.10028 -0.02252
Sn1 0.00208 -0.03669 0.12539
Sn2 -0.01733 0.05722 -0.08717
Sn3 -0.03054 -0.04107 0.09054
Sn4 -0.05150 0.02178 -0.13654

strain xx -1%
b1 7×5×5 0.60695965 142.35793571 142.96489536
b2 7×5×5 -0.79475561 136.49596023 135.70120462
b3 7×5×5 0.20314175 152.09234908 152.29549084
stress -2.3532 -0.7621 -0.8395 0.0601 -0.0043 -0.0573
Li1 0.02409 -0.00208 -0.00123
Li2 -0.00742 0.00869 -0.00613
Li3 0.03263 -0.02061 -0.01429
O1 -0.11814 -0.08361 -0.05015
O2 0.03358 -0.04528 -0.02058
O3 -0.04817 -0.05643 0.00970
O4 0.01767 0.06190 0.02516
O5 -0.05764 0.03415 0.01695
O6 0.10209 0.11669 0.02149
O7 -0.08090 -0.07289 -0.07265
O8 0.03925 -0.03772 -0.00831
O9 -0.11253 -0.11162 -0.01960
O10 0.04411 0.05647 0.02876
O11 0.13615 -0.00795 -0.00430
O12 0.04076 0.05046 0.04996
Na1 -0.01429 -0.00667 0.00684
Na2 -0.00125 -0.00210 0.00295
S1 0.01258 0.02437 -0.05301
S2 0.04685 -0.05498 0.06665
Cu1 0.02963 -0.02654 -0.01432
Cu2 -0.03924 0.02922 0.01097
Cu3 0.00548 0.03257 -0.01528
Ag1 -0.02878 -0.05329 -0.00413
Ag2 0.02484 -0.00235 -0.03384
In1 -0.04377 0.05321 0.04229
In2 -0.14634 0.10997 0.02565
Sn1 0.00304 0.04179 -0.13213
Sn2 0.01478 -0.05905 0.09329
Sn3 0.03344 0.04318 -0.09844
Sn4 0.05755 -0.01946 0.14775

strain yy +1%
b1 7×5×5 0.60683407 142.35793571 142.96476978
b2 7×5×5 -0.79699941 136.49596023 135.69896082
b3 7×5×5 0.20201144 152.09234908 152.29436052
stress 0.7113 2.0944 0.7694 0.0275 -0.0053 -0.0834
Li1 -0.00552 0.00918 -0.00569
Li2 -0.00687 -0.01377 -0.00821
Li3 0.00326 0.03233 -0.00268
O1 0.04800 -0.05127 0.01992
O2 -0.05162 0.00460 -0.03140
O3 0.02357 0.10149 -0.07625
O4 -0.03411 -0.07155 -0.00597
O5 0.05185 -0.10413 0.01453
O6 0.00221 -0.17853 0.03655
O7 0.04472 0.07541 0.03997
O8 -0.07623 0.14455 -0.03327
O9 -0.00233 0.18525 -0.03813
O10 0.00492 -0.06449 -0.00675
O11 0.02816 -0.12838 0.02465
O12 -0.01492 0.02480 -0.01993
Na1 0.00533 -0.04642 -0.01816
Na2 0.00487 0.05940 0.02659
S1 0.01694 -0.17740 -0.00018
S2 -0.02361 0.06316 -0.04905
Cu1 -0.00039 -0.02837 -0.01678
Cu2 0.02128 0.05103 0.00921
Cu3 0.01024 0.02679 -0.00315
Ag1 -0.01767 0.04685 -0.01659
Ag2 -0.00040 -0.01918 0.02199
In1 -0.00354 0.07439 0.06888
In2 -0.03460 0.05742 0.05144
Sn1 0.02984 0.02447 -0.02650
Sn2 -0.02383 -0.01292 -0.00299
Sn3 0.01638 -0.06951 -0.01197
Sn4 -0.01599 -0.01519 0.05997

strain yy -1%
b1 7×5×5 0.59846806 142.35793571 142.95640377
b2 7×5×5 -0.78797615 136.49596023 135.70798408
b3 7×5×5 0.20830993 152.09234908 152.30065902
stress -0.7594 -2.2425 -0.8157 -0.0254 -0.0109 0.0973
Li1 0.00487 -0.00762 0.00717
Li2 0.00608 0.01292 0.00935
Li3 -0.00388 -0.03400 0.00202
O1 -0.04990 0.06594 -0.01962
O2 0.05582 0.00068 0.04016
O3 -0.02311 -0.10199 0.08721
O4 0.03806 0.07173 0.00721
O5 -0.05584 0.10641 -0.02126
O6 -0.00631 0.18111 -0.04129
O7 -0.04825 -0.07380 -0.03796
O8 0.08057 -0.14699 0.03871
O9 0.00440 -0.19436 0.04301
O10 -0.00712 0.07035 0.00478
O11 -0.03056 0.13428 -0.02801
O12 0.01791 -0.03451 0.01527
Na1 -0.00675 0.05087 0.01853
Na2 -0.00495 -0.06493 -0.02711
S1 -0.02250 0.19777 0.00261
S2 0.03104 -0.06336 0.04857
Cu1 0.00136 0.03469 0.01937
Cu2 -0.02473 -0.05706 -0.01226
Cu3 -0.01042 -0.04018 0.00059
Ag1 0.02010 -0.04585 0.01530
Ag2 -0.00404 0.02111 -0.02209
In1 0.00358 -0.08512 -0.07406
In2 0.04074 -0.07593 -0.05642
Sn1 -0.02731 -0.02557 0.02783
Sn2 0.02280 0.01445 0.00153
Sn3 -0.01464 0.07272 0.01180
Sn4 0.01289 0.01628 -0.06091

strain zz +1%
b1 7×5×5 0.60718655 142.35793571 142.96512226
b2 7×5×5 -0.78984203 136.49596023 135.70611819
b3 7×5×5 0.20927046 152.09234908 152.30161954
stress 0.7923 0.7676 2.1596 -0.0762 -0.0307 -0.0282
Li1 0.02913 0.01531 0.00716
Li2 -0.00797 -0.01168 0.00070
Li3 0.02277 0.01953 0.01400
O1 -0.02074 0.03872 0.09274
O2 -0.04934 0.03773 0.07265
O3 -0.00522 0.01140 -0.03179
O4 0.06759 -0.03679 0.00186
O5 0.04816 -0.06190 -0.09329
O6 0.00223 -0.05080 0.00541
O7 -0.03918 0.05828 0.16235
O8 -0.07835 0.07547 0.09044
O9 0.00241 0.04163 0.01090
O10 0.00623 0.02661 -0.03671
O11 0.02413 -0.05701 -0.06143
O12 0.01823 -0.03853 -0.12451
Na1 -0.01198 -0.00956 0.00040
Na2 0.00044 -0.00105 -0.01054
S1 -0.00102 -0.03882 0.07865
S2 -0.02024 0.04199 -0.10828
Cu1 0.02209 0.01845 0.04418
Cu2 0.02049 0.00567 -0.04451
Cu3 -0.01334 -0.03181 -0.01655
Ag1 -0.00554 0.00209 -0.01086
Ag2 0.02234 -0.01214 0.04145
In1 -0.01768 -0.01224 0.01685
In2 -0.09760 -0.05878 -0.08593
Sn1 0.00395 0.04723 -0.05118
Sn2 0.04433 -0.03377 0.08992
Sn3 -0.00232 0.02826 -0.10900
Sn4 0.03594 -0.01343 0.05495

strain zz -1%
b1 7×5×5 0.59822775 142.35793571 142.95616346
b2 7×5×5 -0.79498499 136.49596023 135.70097523
b3 7×5×5 0.20115351 152.09234908 152.29350259
stress -0.8378 -0.8175 -2.3309 0.0676 0.0390 0.0378
Li1 -0.03267 -0.01424 -0.00734
Li2 0.00802 0.01323 0.00289
Li3 -0.02633 -0.02131 -0.01612
O1 0.02981 -0.04561 -0.10429
O2 0.05614 -0.04588 -0.08554
O3 0.00744 -0.00977 0.03353
O4 -0.07848 0.03782 -0.00517
O5 -0.05521 0.06519 0.10352
O6 -0.00566 0.04892 -0.00738
O7 0.04821 -0.05966 -0.17172
O8 0.08644 -0.08080 -0.10302
O9 -0.00201 -0.04215 -0.01048
O10 -0.00933 -0.03259 0.03560
O11 -0.02832 0.06083 0.07318
O12 -0.02401 0.04165 0.13341
Na1 0.01200 0.01075 -0.00189
Na2 -0.00028 0.00086 0.01342
S1 -0.00354 0.04207 -0.08560
S2 0.02983 -0.04095 0.11179
Cu1 -0.02563 -0.01984 -0.05533
Cu2 -0.02276 -0.00737 0.05351
Cu3 0.01348 0.02819 0.02157
Ag1 0.00736 0.00348 0.01352
Ag2 -0.02894 0.01333 -0.04583
In1 0.02030 0.01372 -0.01420
In2 0.11074 0.06413 0.09836
Sn1 -0.00355 -0.04788 0.06008
Sn2 -0.04863 0.03879 -0.09849
Sn3 0.00552 -0.03250 0.11705
Sn4 -0.04005 0.01760 -0.05898

strain yz +2%
b1 7×5×5 0.59949642 142.35793571 142.95743213
b2 7×5×5 -0.79666604 136.49596023 135.69929419
b3 7×5×5 0.20680398 152.09234908 152.29915306
stress -0.1468 0.0076 -0.1872 1.4796 -0.0879 0.0040
Li1 -0.03575 -0.01960 0.02423
Li2 0.01687 -0.00841 -0.02686
Li3 -0.01025 -0.00662 0.02794
O1 0.01778 0.01655 0.09134
O2 0.00911 -0.06587 0.10087
O3 0.05979 -0.16958 0.02274
O4 0.05336 -0.03098 -0.05870
O5 -0.01759 0.05729 -0.15103
O6 -0.09639 0.05872 -0.09777
O7 -0.00191 0.09038 0.12964
O8 0.01941 -0.08184 0.17130
O9 0.10001 -0.05223 0.10264
O10 -0.08954 -0.03973 0.06117
O11 0.00078 0.05270 -0.13179
O12 0.00577 -0.00999 -0.06712
Na1 -0.00387 -0.03259 -0.00865
Na2 -0.01177 0.04356 0.00011
S1 0.01224 -0.00844 -0.07597
S2 -0.00406 -0.08622 0.05067
Cu1 -0.01469 -0.07883 0.02390
Cu2 -0.01700 0.04557 0.05261
Cu3 0.05427 0.02981 -0.02759
Ag1 -0.02766 -0.01674 0.01823
Ag2 -0.00495 0.04888 -0.02015
In1 -0.00633 0.13461 -0.02708
In2 0.04686 0.09322 -0.13525
Sn1 -0.02076 -0.00937 0.08630
Sn2 0.01333 0.02927 -0.09377
Sn3 -0.05827 -0.04914 0.04312
Sn4 0.01113 0.06563 -0.08504

strain yz -2%
b1 7×5×5 0.60586948 142.35793571 142.96380519
b2 7×5×5 -0.78827145 136.49596023 135.70768878
b3 7×5×5 0.20367317 152.09234908 152.29602225
stress 0.1022 -0.0976 0.1011 -1.4731 0.0678 0.0145
Li1 0.03251 0.02013 -0.02040
Li2 -0.01553 0.00941 0.02443
Li3 0.00852 0.00408 -0.02494
O1 -0.01562 -0.01984 -0.10144
O2 -0.00232 0.05626 -0.09607
O3 -0.05525 0.17254 -0.01272
O4 -0.05224 0.03426 0.06963
O5 0.01118 -0.04993 0.14678
O6 0.08973 -0.05453 0.09685
O7 -0.00062 -0.08969 -0.13436
O8 -0.00962 0.06900 -0.16668
O9 -0.09641 0.04797 -0.10242
O10 0.08004 0.03276 -0.05680
O11 -0.00730 -0.03924 0.13130
O12 -0.00492 0.00495 0.06975
Na1 0.00366 0.03685 0.00911
Na2 0.01149 -0.04742 -0.00157
S1 -0.01392 0.01074 0.07487
S2 0.00739 0.08437 -0.05076
Cu1 0.01458 0.07871 -0.02493
Cu2 0.01353 -0.05081 -0.04893
Cu3 -0.05351 -0.02645 0.02779
Ag1 0.03202 0.01270 -0.01626
Ag2 0.00153 -0.04540 0.01668
In1 0.00708 -0.13671 0.02425
In2 -0.03723 -0.08621 0.12449
Sn1 0.02156 0.00887 -0.08271
Sn2 -0.01638 -0.02251 0.08355
Sn3 0.06102 0.04642 -0.03758
Sn4 -0.01503 -0.06126 0.07912

strain xz +2%
b1 7×5×5 0.60440479 142.35793571 142.96234049
b2 7×5×5 -0.79086455 136.49596023 135.70509568
b3 7×5×5 0.20953860 152.09234908 152.30188768
stress -0.0585 -0.0177 -0.1073 -0.0826 1.4029 -0.0798
Li1 -0.00318 -0.02636 0.05119
Li2 0.01034 0.01682 -0.01770
Li3 0.02384 -0.01109 0.05303
O1 0.09726 0.00012 -0.06296
O2 0.03540 -0.00219 -0.10705
O3 0.00351 0.05765 -0.01620
O4 -0.04894 0.02152 0.14657
O5 -0.02527 0.00020 0.09257
O6 -0.05059 -0.09978 -0.00008
O7 0.13012 0.00045 -0.10698
O8 0.03129 0.00654 -0.14652
O9 0.04289 0.09624 -0.00622
O10 -0.06996 -0.07482 0.02995
O11 0.00256 -0.01144 0.04955
O12 -0.09089 0.02641 0.06189
Na1 -0.01204 -0.00611 -0.01234
Na2 -0.00706 -0.01204 0.00494
S1 0.08321 0.00872 0.00749
S2 -0.08367 -0.00525 -0.04414
Cu1 -0.00981 -0.02123 0.03260
Cu2 0.01236 0.01051 0.01015
Cu3 0.02682 0.04054 0.00458
Ag1 0.01346 -0.03235 -0.00015
Ag2 0.02809 0.01869 0.00022
In1 -0.04955 -0.01619 -0.00895
In2 -0.04792 0.06252 -0.19480
Sn1 0.23761 0.00715 0.08392
Sn2 -0.20494 0.01815 0.03071
Sn3 0.20720 -0.03129 0.00597
Sn4 -0.28226 -0.04207 0.05881

strain xz -2%
b1 7×5×5 0.60169090 142.35793571 142.95962661
b2 7×5×5 -0.79393917 136.49596023 135.70202106
b3 7×5×5 0.20086716 152.09234908 152.29321625
stress -0.0392 -0.0284 0.0323 0.0734 -1.3910 0.0839
Li1 -0.00150 0.02688 -0.05120
Li2 -0.00873 -0.01454 0.01996
Li3 -0.03009 0.00832 -0.05536
O1 -0.08926 -0.00713 0.05319
O2 -0.02835 -0.00512 0.09990
O3 -0.00306 -0.06038 0.01514
O4 0.03915 -0.01949 -0.15209
O5 0.01798 0.00276 -0.08835
O6 0.05183 0.10106 0.00129
O7 -0.12129 -0.00376 0.09761
O8 -0.02250 -0.01290 0.14073
O9 -0.04538 -0.09934 0.00332
O10 0.06875 0.07057 -0.02403
O11 -0.00751 0.01480 -0.04492
O12 0.08709 -0.02103 -0.05185
Na1 0.01091 0.00711 0.01310
Na2 0.00789 0.01097 -0.00587
S1 -0.07912 -0.00394 -0.01780
S2 0.08850 0.00478 0.04727
Cu1 0.00885 0.01649 -0.03862
Cu2 -0.01516 -0.00696 -0.00576
Cu3 -0.02876 -0.04121 -0.00626
Ag1 -0.01040 0.03120 -0.00249
Ag2 -0.03574 -0.01795 0.00340
In1 0.04842 0.01704 0.01540
In2 0.05940 -0.05336 0.20583
Sn1 -0.23902 -0.00596 -0.08797
Sn2 0.20342 -0.01570 -0.02339
Sn3 -0.20269 0.03186 -0.01220
Sn4 0.27633 0.04498 -0.04795

strain xy +2%
b1 7×5×5 0.60487332 142.35793571 142.96280902
b2 7×5×5 -0.79165500 136.49596023 135.70430523
b3 7×5×5 0.20555409 152.09234908 152.29790317
stress 0.0387 -0.2293 -0.0906 -0.0035 -0.0946 1.3897
Li1 0.00166 -0.00562 -0.02717
Li2 -0.01404 -0.01404 0.02183
Li3 0.03601 0.00193 -0.00936
O1 0.13912 0.08179 0.00617
O2 0.07771 -0.10982 0.00383
O3 0.12644 0.04989 0.05969
O4 -0.12128 -0.06078 0.03841
O5 -0.05895 0.08088 -0.00800
O6 -0.21637 0.01530 -0.09784
O7 0.15790 0.08543 -0.00371
O8 0.08626 -0.14900 0.00909
O9 0.21967 -0.00746 0.09514
O10 -0.11427 0.00856 -0.08697
O11 0.01168 0.05804 0.01014
O12 -0.09353 -0.02050 0.01721
Na1 0.00297 0.01088 0.00095
Na2 0.01665 0.00714 -0.00870
S1 -0.05028 0.05257 0.01721
S2 0.10469 -0.03966 -0.00594
Cu1 0.01919 -0.03321 -0.02656
Cu2 -0.06495 0.03628 -0.00651
Cu3 -0.02821 0.02951 0.04311
Ag1 0.06220 -0.02287 -0.03659
Ag2 0.02908 -0.01820 0.00405
In1 -0.04846 0.00390 -0.00786
In2 -0.21655 -0.05925 0.03750
Sn1 -0.07062 0.00059 0.05024
Sn2 0.11390 0.00070 -0.05434
Sn3 -0.10480 -0.00216 0.03436
Sn4 -0.00291 0.01917 -0.06938

strain xy -2%
b1 7×5×5 0.60059982 142.35793571 142.95853552
b2 7×5×5 -0.79327725 136.49596023 135.70268298
b3 7×5×5 0.20483170 152.09234908 152.29718078
stress -0.1431 0.1320 0.0410 0.0071 0.0685 -1.3969
Li1 -0.00139 0.00923 0.03032
Li2 0.01251 0.01528 -0.02108
Li3 -0.03525 -0.00246 0.00985
O1 -0.15084 -0.09464 -0.01361
O2 -0.07137 0.09804 -0.00295
O3 -0.13062 -0.06430 -0.05839
O4 0.13463 0.07254 -0.03193
O5 0.05366 -0.07418 0.00403
O6 0.22109 -0.00051 0.09842
O7 -0.17499 -0.09450 0.00071
O8 -0.08053 0.14179 -0.00659
O9 -0.22504 -0.00952 -0.09514
O10 0.11764 0.00157 0.09264
O11 -0.00685 -0.05350 -0.00992
O12 0.10471 0.03087 -0.01272
Na1 -0.00694 -0.00861 -0.00076
Na2 -0.01555 -0.00999 0.00811
S1 0.05028 -0.05106 -0.01739
S2 -0.08919 0.03164 0.00943
Cu1 -0.01945 0.02577 0.02560
Cu2 0.05404 -0.02906 0.00679
Cu3 0.02764 -0.02589 -0.04206
Ag1 -0.05848 0.01599 0.03506
Ag2 -0.03376 0.02175 -0.00646
In1 0.04498 0.00337 0.00441
In2 0.20891 0.06363 -0.04252
Sn1 0.07340 0.00377 -0.05489
Sn2 -0.11446 -0.00296 0.05765
Sn3 0.10958 0.00732 -0.03918
Sn4 0.00161 -0.02135 0.07260
```

A change of one cycle is a polarisation of one electron's charge times that vector over the volume. For the strain zz the phases change by 0.00896, 0.00514, 0.00812 over 2%. Multiplying by the unstrained vectors, dividing by 422.32 Å³ and by the strain, and taking 1 e/Å² as 16.022 C/m² gives 0.088, 0.037, 0.135 C/m² along x, y and z. Here and below a 3×6 matrix has the polarisation along x, y and z as rows and the strains xx, yy, zz, yz, xz and xy as columns. With the atoms held, and averaged over the symmetry, the piezoelectric tensor e in C/m² is:

```
-0.092   0.090   0.088  -0.030   0.013   0.021
 0.053  -0.114   0.037  -0.081  -0.001   0.012
 0.069  -0.105   0.135   0.026   0.072   0.006
```

Real atoms don't stay put. The strain's forces on them, Λ, shift them by Φ⁻¹Λ, where Φ is the force constants, and the Born charges turn those shifts into a polarisation. The shifts, in Å for a strain of 1, are the following for one atom of each site, along x, y and z:

| Site | xx | yy | zz | yz | xz | xy |
| --- | --- | --- | --- | --- | --- | --- |
| Li1 | -0.59 0.69 0.36 | -0.08 -0.07 -0.23 | 0.65 0.81 0.92 | -0.30 -0.54 1.03 | 0.26 -0.33 0.69 | 0.37 -1.14 -1.01 |
| Li2 | 0.56 -0.09 0.18 | 0.29 -0.25 -0.12 | -0.34 -0.25 -0.51 | 0.24 -0.28 -0.89 | -0.45 0.09 -0.37 | -0.42 -0.55 0.19 |
| Li3 | -0.52 0.88 0.44 | 0.46 2.62 -0.02 | 0.75 0.90 0.86 | -0.13 -0.26 1.02 | 0.54 -0.20 0.83 | 1.01 0.20 0.03 |
| O1 | 0.71 0.19 0.15 | 0.67 -0.78 -0.12 | 0.09 -0.20 1.05 | 0.30 -0.76 0.82 | 0.66 -0.07 0.13 | 0.28 0.52 -0.15 |
| O2 | -0.61 0.04 -0.23 | -0.59 0.27 -0.88 | -0.21 0.35 0.57 | -0.05 -0.01 0.54 | 0.30 0.14 -0.26 | 0.45 -0.31 0.19 |
| O3 | 0.53 -0.10 -0.11 | 0.68 0.33 -1.04 | 0.02 -0.37 -0.32 | 0.39 -1.16 0.47 | -0.06 0.14 0.21 | 0.59 0.37 0.15 |
| O4 | -0.05 -0.85 -0.09 | 0.63 -1.91 0.29 | 0.38 -0.53 -0.68 | 0.31 -0.71 -0.35 | -0.66 0.33 0.21 | -1.37 0.18 -0.06 |
| O5 | 0.77 -0.04 0.19 | 0.50 -1.02 0.96 | 0.21 -0.35 -0.40 | -0.01 0.04 -0.11 | -0.30 -0.12 0.51 | -0.37 0.55 -0.18 |
| O6 | -0.34 -0.83 -0.65 | 0.89 -1.71 -0.78 | 0.47 -0.71 -0.42 | 0.12 -0.66 -1.05 | -0.03 -0.23 0.13 | -1.41 0.41 0.15 |
| O7 | 0.26 0.49 0.39 | -0.22 1.14 0.46 | -0.44 0.24 1.34 | -0.11 0.60 0.97 | 0.68 -0.33 0.06 | 0.91 -0.12 0.08 |
| O8 | -0.49 0.43 0.28 | -0.05 0.96 0.28 | -0.03 0.28 0.95 | -0.08 -0.52 1.11 | 0.31 -0.20 -0.56 | 0.63 -0.09 -0.02 |
| O9 | 0.28 0.81 0.41 | -0.46 2.00 0.42 | -0.28 0.86 0.59 | 0.03 0.18 1.39 | 0.08 0.11 0.24 | 1.10 0.01 0.14 |
| O10 | -0.72 -0.12 -0.07 | -0.30 -0.39 0.82 | -0.39 0.50 -0.27 | -0.31 0.59 -0.16 | -0.13 -0.21 -0.36 | -1.00 0.01 -0.15 |
| O11 | -0.93 -0.68 -0.45 | -0.63 -1.42 -0.27 | -0.86 -0.94 -1.43 | 0.00 0.05 -0.98 | -0.23 -0.36 0.18 | -1.16 -0.04 0.01 |
| O12 | -0.61 0.05 -0.21 | -0.60 0.84 0.16 | -0.11 0.72 -1.24 | -0.18 0.75 -0.23 | -0.66 0.16 -0.04 | -0.63 -0.16 0.04 |
| Na1 | 1.19 -0.27 -0.57 | 2.53 -2.28 -0.70 | -1.31 -0.04 0.04 | -0.20 -0.65 -1.30 | -2.00 0.44 -0.43 | 0.71 0.27 0.20 |
| Na2 | 0.15 0.24 -0.28 | 1.12 2.53 0.57 | 0.48 -0.20 -0.15 | -0.95 0.91 -0.32 | -0.22 -0.46 -0.14 | 1.76 0.19 -0.46 |
| S1 | -0.51 -1.42 0.32 | -0.79 -2.94 0.25 | 0.24 -1.21 1.30 | 0.02 0.55 -1.39 | 1.68 0.48 -0.18 | -0.95 0.25 0.14 |
| S2 | -0.83 0.07 -0.54 | -0.13 1.33 -0.65 | -0.62 0.29 -1.12 | 0.13 -0.99 -0.09 | -1.18 -0.07 -0.45 | 1.14 -0.16 -0.28 |
| Cu1 | -0.29 -0.05 -0.09 | -1.22 -0.17 0.00 | 0.60 -0.06 0.46 | -0.32 0.21 0.15 | -0.09 0.08 -0.09 | 0.40 -0.15 0.03 |
| Cu2 | -0.01 0.15 -0.78 | 0.31 0.78 -0.14 | -0.47 0.32 -1.28 | 0.33 -0.23 0.10 | -0.41 0.26 -0.07 | 0.20 0.24 0.05 |
| Cu3 | -0.72 -0.34 1.72 | 1.10 0.58 -0.91 | -0.07 -0.16 -0.62 | 0.91 -0.41 0.22 | 0.76 -0.05 0.37 | 0.11 0.23 0.46 |
| Ag1 | 0.53 1.41 -0.29 | -1.21 0.52 -0.39 | 0.45 -0.03 -0.63 | -0.37 0.36 -0.91 | -0.06 -0.21 -0.52 | 0.72 -0.15 0.37 |
| Ag2 | 0.91 0.82 1.60 | -1.64 -0.70 -0.13 | 1.11 0.84 2.04 | 0.09 1.77 0.08 | 1.04 0.72 0.41 | -0.22 -0.63 0.20 |
| In1 | 1.67 0.04 -1.32 | -1.09 0.72 0.94 | 0.76 0.19 0.14 | -0.12 0.86 -0.60 | 0.30 0.04 -0.14 | -0.53 -0.18 -0.10 |
| In2 | 0.35 -1.47 -0.36 | -0.37 -0.94 0.92 | -1.15 -1.14 -1.19 | 0.29 0.73 -0.65 | -0.24 0.25 -0.83 | -1.83 -0.18 -0.02 |
| Sn1 | 0.04 -0.54 0.15 | 0.30 -0.59 -0.32 | 0.29 -0.14 -0.30 | 0.08 -0.67 0.25 | 0.41 0.07 0.25 | -0.44 0.29 -0.02 |
| Sn2 | -0.04 0.04 -0.42 | 0.35 -0.54 -0.31 | 0.09 -0.63 0.11 | 0.08 -0.56 0.00 | -0.33 -0.18 0.15 | -0.23 0.19 0.00 |
| Sn3 | -0.35 0.10 0.48 | -0.32 0.51 0.28 | -0.25 0.37 -0.33 | -0.05 0.20 0.48 | 0.35 -0.19 -0.05 | -0.14 -0.05 0.02 |
| Sn4 | -0.35 0.37 -0.22 | -0.15 0.57 0.65 | -0.06 0.30 0.49 | -0.12 0.63 0.42 | -0.35 -0.09 0.12 | 0.30 0.02 -0.02 |

They add this to e, in C/m²:

```
 0.335   0.017   0.107  -0.042  -0.086  -0.052
 0.016   0.275  -0.103   0.144  -0.036  -0.122
-0.089   0.155  -0.147   0.045  -0.005  -0.030
```

So the whole tensor is:

```
 0.244   0.108   0.195  -0.072  -0.074  -0.030
 0.069   0.161  -0.066   0.063  -0.037  -0.110
-0.020   0.050  -0.012   0.071   0.068  -0.024
```

Its largest entry has a size of 0.24 ± 0.01 C/m². Worked out again, it changes by 0.002 with every frequency raised by 0.18%, as the tests moved the first frozen mode, with its noise added in quadrature; by 0.008 with the Born charges raised by the program's estimate of their error. In quadrature those give 0.008. With the field's response in HSE06 instead it is 0.24 C/m², which the error bar leaves out.

The same shifts lower the elastic constants by ΛᵀΦ⁻¹Λ/V, from a mean of 223.0 GPa for C₁₁, C₂₂ and C₃₃ with the atoms held to 138.0. At zero field, in GPa, they are:

```
162.8   41.8   62.0  -10.8   -3.9   -4.2
 41.8  104.8   50.3    8.4   -3.3   -0.4
 62.0   50.3  146.4  -17.1    0.2    0.4
-10.8    8.4  -17.1   37.0   -1.2   -2.9
 -3.9   -3.3    0.2   -1.2   40.9   -7.6
 -4.2   -0.4    0.4   -2.9   -7.6   26.8
```

The response to a stress is d = e C⁻¹, in pC/N:

```
 0.95   0.42   0.59  -1.70  -2.06  -1.75
 0.26   1.88  -1.14   0.43  -1.52  -4.40
-0.08   0.39   0.03   1.86   1.69  -0.22
```

Over all directions, the largest longitudinal coefficient, the charge on two faces for a force across them, is 2.7 ± 0.2 pC/N, along (-0.31, 0.93, 0.20). Worked out again, it changes by 0.03 with every frequency raised by 0.18%, as the tests moved the first frozen mode, with its noise added in quadrature; by 0.11 with the Born charges raised by the program's estimate of their error. In quadrature those give 0.11. With the field's response in HSE06 instead it is 2.7 pC/N, which the error bar leaves out. The strained cells' mesh, cutoff and step weren't tested, and aren't in these error bars. In Kelvin's form, which doubles the shear constants, the lowest eigenvalue of the elastic constants is 43.3 GPa.

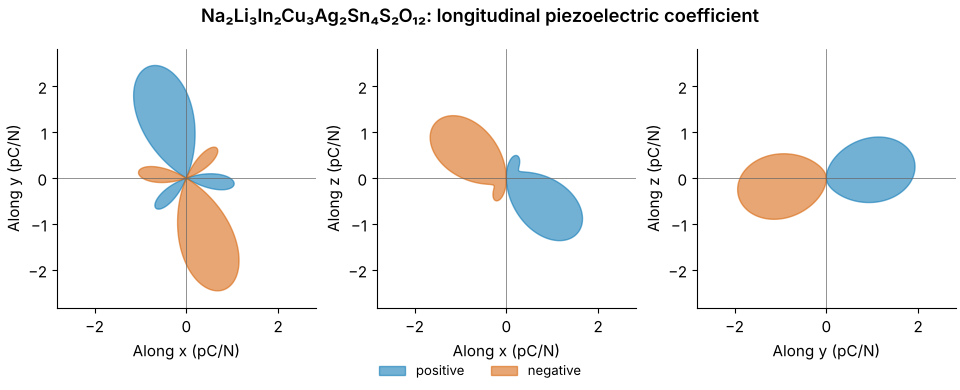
The longitudinal piezoelectric coefficient of polymorph F1 of Na2Li3In2Cu3Ag2Sn4S2O12 in the three Cartesian planes. The distance from the centre is its size along that direction, and the colour its sign. A plane that looks empty has almost none.

## Polarisation

The point group 1 is polar. A polarisation has a meaning only against a non-polar reference, and the nearest centrosymmetric arrangement that was found in this cell needs an atom to move by 1.81 Å, so none is given.

## Second harmonics

Third-order perturbation theory in r²SCAN gives the electrons' static second-order susceptibility, half of which is the second-harmonic tensor. In pm/V, with the harmonic's polarisation as rows and the pump's pairs xx, yy, zz, yz, xz and xy as columns, it returned the susceptibility:

```
-24.0619    5.2477    5.8479  -17.1887    5.7018   89.5943
 89.5943  -28.0553  -14.8915   -4.4282  -17.1887    5.2477
  5.7018   -4.4282  -50.4091  -14.8915    5.8479  -17.1887
```

Halved and averaged over the symmetry, that is:

```
-12.031    2.624    2.924   -8.594    2.851   44.797
 44.797  -14.028   -7.446   -2.214   -8.594    2.624
  2.851   -2.214  -25.205   -7.446    2.924   -8.594
```

The largest static second-harmonic coefficient is d₁₆ = 45 ± 45 pm/V, and the root mean square for a powder is 31.5. That error bar is the program's own bound, by which they aren't converged. These are the limits at long wavelength. The indices' dispersion, which decides whether the phases can be matched, isn't included.

The error bars are numerical, and rounded up. They leave out the functional's own error, which is usually the larger, and all effects of temperature.

```
Our DFT code, r²SCAN+rVV10, the stress and forces of a strained cell: 30 atoms (P1 at rest), 7×5×5 k-points, 500 eV, 23 s (median of 12 runs) on one NVIDIA GB200 GPU
```

## Limits

All values are at 0 K, for a single domain.
